# Powder patterns and thermal motion: Cs3ReS3F, polymorph S3

DFT here is VASP in r²SCAN+rVV10.

The nominal charges in Cs3ReS3F are Cs +1, Re +4, S -2 and F -1.

The phonons here are calculated in the learned interatomic potential that was used for the structure search.

A powder pattern is how a laboratory would recognise the phase. The lines' places follow from the cell by Bragg's law, λ = 2d sin θ, and their strengths from the structure factor F = Σ f·exp(−2π² g·U·g)·exp(2πi g·r), summed over the atoms. Here g is the reciprocal vector of length 1/d, r an atom's place, U its tensor of mean square displacements, and f its scattering strength. For X-rays f starts at the atomic number and falls with sin θ/λ, and for neutrons it's a fixed length, which doesn't grow with the atomic number. Both come from standard tables for neutral, natural atoms. The wavelength is set to λ = 1.5406 Å (copper Kα₁) throughout.

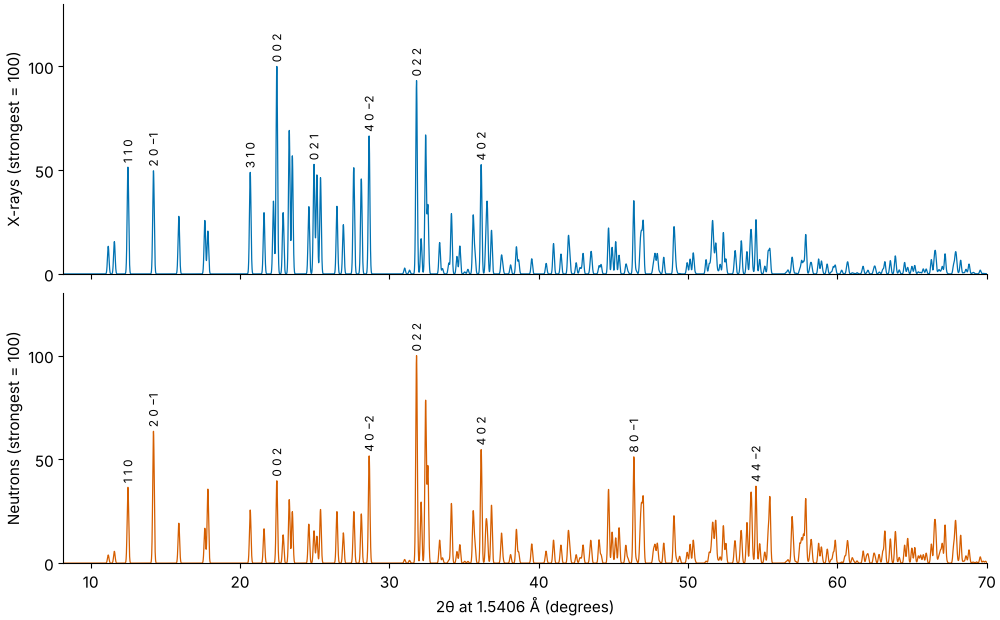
The calculated powder pattern of S3, for X-rays (top) and neutrons (bottom). Lines are given a full width of 0.12°, and some strong peaks are labelled, in the conventional cell of S3, by the reflection that adds the most at their top.

## Polymorph S3

DFT's static cell, in Cm, has a = 15.616, b = 7.893 and c = 8.015 Å, with α = 90.0°, β = 102.9° and γ = 90.0°. The thermal strain comes from the learned potential's phonons in twelve strained cells. To first order it is the elastic compliance times Σ E·γ/V, where E is a mode's energy with its zero-point part, γ its Grüneisen tensor and V the volume. At 300 K that gives 0.25%, 1.20% and 1.22% along a, b and c. The cell then has a = 15.655, b = 7.988 and c = 8.113 Å, with α = 90.0°, β = 102.9° and γ = 90.0°, which is 2.7% larger in volume. The fractional coordinates are left as DFT's.

### Thermal motion

An atom of mass m has U = Σ E·e·e*/(m·ω²), averaged over the mesh's wave vectors and summed over the branches, where E is a mode's energy with its zero-point part and e the atom's part of its eigenvector. These come from the learned potential's harmonic phonons, on a mesh of 10×10×10. A finite mesh misses a little of the longest waves' motion. At 300 K the distinct sites have the following, in Å², with B = 8π²U for the mean.

| Element and Wyckoff letter | x | y | z | Least U | Middle | Greatest | Mean U | B |
| --- | --- | --- | --- | --- | --- | --- | --- | --- |
| F b | 0.2410 | 0.2499 | 0.3603 | 0.0199 | 0.0263 | 0.0330 | 0.0264 | 2.08 |
| S b | 0.0385 | 0.2844 | 0.7892 | 0.0134 | 0.0196 | 0.0226 | 0.0186 | 1.46 |
| S b | 0.3110 | 0.2150 | 0.8320 | 0.0138 | 0.0229 | 0.0266 | 0.0211 | 1.67 |
| S b | 0.4940 | 0.7680 | 0.2185 | 0.0144 | 0.0217 | 0.0432 | 0.0265 | 2.09 |
| Cs a | 0.3756 | 0.0000 | 0.4575 | 0.0189 | 0.0192 | 0.0225 | 0.0202 | 1.59 |
| Cs a | 0.3884 | 0.5000 | 0.5376 | 0.0204 | 0.0226 | 0.0437 | 0.0289 | 2.28 |
| Cs a | 0.1633 | 0.0000 | 0.0770 | 0.0185 | 0.0206 | 0.0352 | 0.0248 | 1.96 |
| Cs a | 0.2237 | 0.5000 | 0.0827 | 0.0190 | 0.0214 | 0.0548 | 0.0317 | 2.50 |
| Cs a | 0.1516 | 0.5000 | 0.5203 | 0.0162 | 0.0216 | 0.0381 | 0.0253 | 2.00 |
| Cs a | 0.1430 | 0.0000 | 0.5324 | 0.0203 | 0.0230 | 0.0252 | 0.0229 | 1.80 |
| Re b | 0.4472 | 0.1481 | 0.9522 | 0.0109 | 0.0123 | 0.0142 | 0.0125 | 0.99 |

| T (K) | Mean U of F | Mean U of S | Mean U of Cs | Mean U of Re |
| --- | --- | --- | --- | --- |
| 0 | 0.0062 | 0.0037 | 0.0024 | 0.0011 |
| 100 | 0.0105 | 0.0083 | 0.0088 | 0.0043 |
| 200 | 0.0182 | 0.0150 | 0.0172 | 0.0084 |
| 300 | 0.0264 | 0.0220 | 0.0256 | 0.0125 |
| 400 | 0.0348 | 0.0292 | 0.0341 | 0.0166 |
| 600 | 0.0517 | 0.0435 | 0.0511 | 0.0248 |
| 900 | 0.0773 | 0.0650 | 0.0766 | 0.0372 |

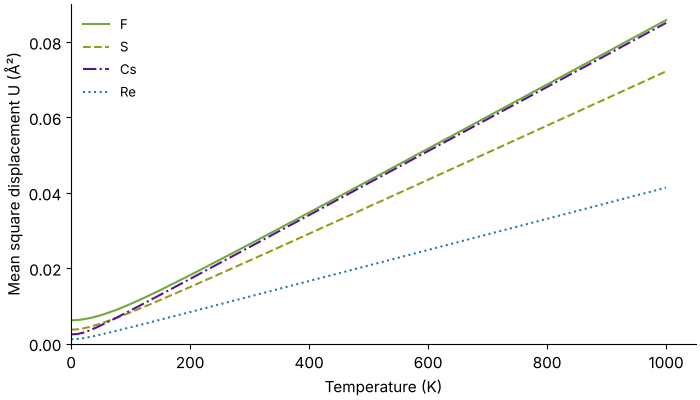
The harmonic mean square displacement along one direction in S3, averaged over directions and over each element's atoms. What remains at 0 K is zero-point motion.

### The strongest X-ray line, worked through

For 0 0 2, d = 3.9544 Å, so 2θ = 22.47° and sin θ/λ = 0.1264 per Å. Each element's sum is over its atoms in the calculated cell of 16, and holds their phases and thermal factors.

| Element | f (electrons) | Sum, real part | Imaginary part |
| --- | --- | --- | --- |
| F | 7.93 | −0.356 | −1.900 |
| S | 13.34 | −4.525 | −1.826 |
| Cs | 48.87 | 4.555 | 2.211 |
| Re | 68.91 | 1.623 | −1.111 |

Adding f times each sum gives |F| = 271.4 electrons. The line's strength is |F|² times the number of equivalent reflections, 2, times the Lorentz and polarisation factor (1 + cos²2θ)/(sin²θ·cos θ) = 49.8. Neutrons have the same form without the factor 1 + cos²2θ.

### Lines

From 2θ = 3.1° to 70°, 211 distinct reflections reach 1% of the strongest for X-rays or for neutrons. These are the 150 strongest. Reflections that overlap are listed apart.

| h k l | d (Å) | 2θ (°) | Equivalents | X-ray F (electrons) | X-ray strength (strongest = 100) | Neutron F (fm) | Neutron strength (strongest = 100) |
| --- | --- | --- | --- | --- | --- | --- | --- |
| 0 0 1 | 7.9087 | 11.18 | 2 | 48.5 | 13.3 | 4.5 | 3.9 |
| 2 0 0 | 7.6301 | 11.59 | 2 | 54.4 | 15.6 | 5.6 | 5.7 |
| 1 1 0 | 7.0771 | 12.50 | 4 | 75.5 | 51.5 | 10.9 | 36.6 |
| 2 0 −1 | 6.2290 | 14.21 | 2 | 119.5 | 49.8 | 23.0 | 63.6 |
| 1 1 −1 | 5.5678 | 15.90 | 4 | 70.8 | 27.8 | 10.0 | 19.2 |
| 1 1 1 | 5.0221 | 17.65 | 4 | 75.9 | 25.8 | 10.4 | 16.8 |
| 2 0 1 | 4.9657 | 17.85 | 2 | 97.3 | 20.7 | 21.6 | 35.7 |
| 3 1 0 | 4.2907 | 20.68 | 4 | 123.2 | 48.9 | 14.9 | 25.6 |
| 3 1 −1 | 4.1093 | 21.61 | 4 | 100.2 | 29.5 | 12.5 | 16.6 |
| 0 2 0 | 3.9940 | 22.24 | 2 | 159.0 | 35.1 | 0.0 | 0.0 |
| 0 0 2 | 3.9544 | 22.47 | 2 | 271.4 | 100.0 | 28.5 | 39.7 |
| 2 0 −2 | 3.8823 | 22.89 | 2 | 150.4 | 29.5 | 17.0 | 13.6 |
| 4 0 0 | 3.8151 | 23.30 | 2 | 234.5 | 69.2 | 25.9 | 30.6 |
| 4 0 −1 | 3.7820 | 23.50 | 2 | 214.6 | 56.9 | 23.5 | 24.8 |
| 1 1 −2 | 3.6149 | 24.61 | 4 | 120.3 | 32.5 | 15.1 | 18.8 |
| 0 2 1 | 3.5652 | 24.96 | 4 | 155.6 | 52.8 | 14.0 | 15.6 |
| 2 2 0 | 3.5386 | 25.15 | 4 | 149.2 | 47.7 | 12.8 | 13.0 |
| 3 1 1 | 3.5052 | 25.39 | 4 | 148.6 | 46.4 | 18.3 | 25.8 |
| 2 2 −1 | 3.3622 | 26.49 | 4 | 130.3 | 32.6 | 18.7 | 24.8 |
| 1 1 2 | 3.3094 | 26.92 | 4 | 113.0 | 23.7 | 14.5 | 14.6 |
| 2 0 2 | 3.2290 | 27.60 | 2 | 172.4 | 26.2 | 16.4 | 8.9 |
| 3 1 −2 | 3.2259 | 27.63 | 4 | 123.8 | 26.9 | 16.0 | 16.7 |
| 4 0 1 | 3.1706 | 28.12 | 2 | 232.6 | 45.8 | 27.3 | 23.7 |
| 4 0 −2 | 3.1145 | 28.64 | 2 | 256.5 | 53.5 | 31.2 | 29.9 |
| 2 2 1 | 3.1122 | 28.66 | 4 | 92.5 | 13.9 | 19.3 | 22.9 |
| 0 2 2 | 2.8101 | 31.82 | 4 | 267.9 | 93.2 | 44.6 | 100.0 |
| 2 2 −2 | 2.7839 | 32.13 | 4 | 115.6 | 17.0 | 24.4 | 29.4 |
| 4 2 0 | 2.7588 | 32.43 | 4 | 231.2 | 66.6 | 40.1 | 78.0 |
| 4 2 −1 | 2.7462 | 32.58 | 4 | 162.7 | 32.6 | 30.9 | 46.1 |
| 2 0 −3 | 2.6832 | 33.37 | 2 | 160.7 | 15.1 | 21.9 | 11.1 |
| 0 0 3 | 2.6362 | 33.98 | 2 | 96.2 | 5.2 | 7.8 | 1.4 |
| 1 3 0 | 2.6231 | 34.15 | 4 | 161.5 | 29.0 | 25.5 | 28.8 |
| 6 0 −1 | 2.5958 | 34.52 | 2 | 124.5 | 8.4 | 16.1 | 5.6 |
| 5 1 −2 | 2.5818 | 34.72 | 4 | 111.9 | 13.5 | 14.4 | 8.9 |
| 5 1 1 | 2.5198 | 35.60 | 4 | 77.4 | 6.1 | 10.1 | 4.2 |
| 1 3 −1 | 2.5187 | 35.62 | 4 | 146.7 | 21.9 | 22.4 | 20.6 |
| 2 2 2 | 2.5110 | 35.73 | 4 | 96.9 | 9.5 | 15.1 | 9.3 |
| 4 2 1 | 2.4833 | 36.14 | 4 | 136.0 | 18.2 | 16.7 | 11.1 |
| 4 0 2 | 2.4828 | 36.15 | 2 | 265.1 | 34.6 | 46.9 | 43.8 |
| 1 3 1 | 2.4617 | 36.47 | 4 | 134.4 | 17.4 | 20.5 | 16.5 |
| 4 2 −2 | 2.4560 | 36.56 | 4 | 175.9 | 29.7 | 18.4 | 13.1 |
| 4 0 −3 | 2.4379 | 36.84 | 2 | 211.1 | 21.0 | 38.1 | 27.9 |
| 6 0 −2 | 2.3960 | 37.51 | 2 | 135.4 | 8.3 | 27.4 | 13.9 |
| 3 3 0 | 2.3590 | 38.12 | 4 | 70.5 | 4.4 | 10.7 | 4.1 |
| 2 0 3 | 2.3361 | 38.51 | 2 | 174.4 | 13.0 | 30.3 | 16.2 |
| 3 3 −1 | 2.3275 | 38.65 | 4 | 88.3 | 6.6 | 12.2 | 5.2 |
| 6 0 1 | 2.2777 | 39.53 | 2 | 134.8 | 7.3 | 23.4 | 9.3 |
| 1 3 −2 | 2.2255 | 40.50 | 4 | 80.0 | 4.9 | 11.2 | 4.0 |
| 0 2 3 | 2.2002 | 40.99 | 4 | 126.9 | 12.0 | 17.0 | 9.2 |
| 5 1 −3 | 2.1745 | 41.49 | 4 | 111.1 | 9.0 | 15.2 | 7.2 |
| 7 1 −1 | 2.1506 | 41.98 | 4 | 138.3 | 13.5 | 20.1 | 12.3 |
| 1 3 2 | 2.1483 | 42.02 | 4 | 91.0 | 5.8 | 11.5 | 4.0 |
| 6 2 0 | 2.1453 | 42.08 | 4 | 86.4 | 5.2 | 12.3 | 4.6 |
| 3 3 −2 | 2.1249 | 42.51 | 4 | 88.7 | 5.4 | 11.7 | 4.1 |
| 7 1 0 | 2.1031 | 42.97 | 4 | 120.8 | 9.8 | 17.2 | 8.6 |
| 4 2 −3 | 2.0809 | 43.45 | 4 | 62.6 | 2.6 | 14.6 | 6.1 |
| 3 1 3 | 2.0785 | 43.51 | 4 | 104.0 | 7.0 | 14.9 | 6.3 |
| 6 0 −3 | 2.0763 | 43.55 | 2 | 105.8 | 3.6 | 5.3 | 0.4 |
| 6 2 −2 | 2.0546 | 44.04 | 4 | 78.4 | 3.9 | 20.0 | 11.2 |
| 7 1 −2 | 2.0485 | 44.18 | 4 | 84.3 | 4.5 | 11.8 | 3.9 |
| 2 0 −4 | 2.0269 | 44.67 | 2 | 268.6 | 22.2 | 51.1 | 35.5 |
| 5 3 −1 | 2.0166 | 44.91 | 4 | 142.1 | 12.2 | 19.2 | 9.9 |
| 2 2 3 | 2.0165 | 44.92 | 4 | 30.6 | 0.6 | 13.6 | 5.0 |
| 5 3 0 | 2.0064 | 45.15 | 4 | 161.0 | 15.5 | 21.4 | 12.2 |
| 0 4 0 | 1.9970 | 45.38 | 2 | 174.3 | 9.0 | 35.9 | 17.1 |
| 6 2 1 | 1.9786 | 45.82 | 4 | 52.2 | 1.6 | 16.6 | 7.2 |
| 0 0 4 | 1.9772 | 45.86 | 2 | 108.6 | 3.4 | 11.4 | 1.7 |
| 1 1 −4 | 1.9574 | 46.35 | 4 | 138.4 | 10.8 | 19.9 | 10.1 |
| 8 0 −1 | 1.9565 | 46.37 | 2 | 299.4 | 25.3 | 57.4 | 42.1 |
| 3 1 −4 | 1.9397 | 46.80 | 4 | 72.1 | 2.9 | 12.0 | 3.6 |
| 3 3 2 | 1.9396 | 46.80 | 4 | 130.6 | 9.4 | 20.2 | 10.3 |
| 0 4 1 | 1.9362 | 46.89 | 4 | 169.7 | 15.9 | 30.5 | 23.2 |
| 2 4 0 | 1.9319 | 47.00 | 4 | 160.7 | 14.1 | 28.7 | 20.5 |
| 7 1 1 | 1.9319 | 47.00 | 4 | 135.5 | 10.1 | 19.3 | 9.3 |
| 5 3 −2 | 1.9056 | 47.69 | 4 | 91.4 | 4.4 | 15.3 | 5.7 |
| 2 4 −1 | 1.9017 | 47.79 | 4 | 132.2 | 9.2 | 18.3 | 8.1 |
| 1 3 −3 | 1.8961 | 47.94 | 4 | 136.2 | 9.7 | 19.9 | 9.5 |
| 5 3 1 | 1.8802 | 48.37 | 4 | 125.1 | 8.0 | 20.2 | 9.7 |
| 3 3 −3 | 1.8559 | 49.04 | 4 | 162.6 | 13.1 | 25.8 | 15.5 |
| 1 1 4 | 1.8552 | 49.07 | 4 | 122.8 | 7.5 | 17.2 | 6.9 |
| 2 4 1 | 1.8528 | 49.13 | 4 | 124.9 | 7.7 | 11.5 | 3.1 |
| 1 3 3 | 1.8248 | 49.94 | 4 | 106.8 | 5.4 | 15.2 | 5.2 |
| 2 0 4 | 1.8181 | 50.14 | 2 | 173.9 | 7.2 | 28.5 | 9.1 |
| 5 1 −4 | 1.8110 | 50.35 | 4 | 146.6 | 10.1 | 22.2 | 10.9 |
| 0 4 2 | 1.7826 | 51.20 | 4 | 123.6 | 6.9 | 6.7 | 1.0 |
| 2 4 −2 | 1.7759 | 51.41 | 4 | 101.9 | 4.6 | 15.2 | 5.0 |
| 0 2 4 | 1.7720 | 51.53 | 4 | 116.9 | 6.1 | 15.4 | 5.1 |
| 4 4 0 | 1.7693 | 51.62 | 4 | 109.1 | 5.3 | 5.5 | 0.6 |
| 4 2 3 | 1.7688 | 51.63 | 4 | 190.7 | 16.1 | 26.1 | 14.5 |
| 8 0 1 | 1.7667 | 51.70 | 2 | 176.8 | 6.9 | 26.2 | 7.3 |
| 6 0 −4 | 1.7631 | 51.81 | 2 | 154.5 | 5.2 | 30.8 | 10.0 |
| 5 1 3 | 1.7613 | 51.87 | 4 | 161.9 | 11.5 | 25.5 | 13.7 |
| 6 2 2 | 1.7526 | 52.15 | 4 | 103.2 | 4.6 | 12.0 | 3.0 |
| 4 2 −4 | 1.7459 | 52.36 | 4 | 215.7 | 19.9 | 29.4 | 18.0 |
| 8 0 −3 | 1.7407 | 52.53 | 2 | 183.7 | 7.2 | 30.2 | 9.4 |
| 5 3 −3 | 1.7230 | 53.11 | 4 | 107.3 | 4.8 | 17.7 | 6.4 |
| 8 2 0 | 1.7213 | 53.17 | 4 | 140.1 | 8.1 | 17.5 | 6.2 |
| 7 3 −1 | 1.7110 | 53.51 | 4 | 77.2 | 2.4 | 14.8 | 4.4 |
| 7 1 2 | 1.7105 | 53.53 | 4 | 91.5 | 3.4 | 13.6 | 3.7 |
| 8 2 −2 | 1.7091 | 53.58 | 4 | 173.1 | 12.2 | 22.6 | 10.3 |
| 2 4 2 | 1.6984 | 53.94 | 4 | 158.5 | 10.1 | 30.7 | 18.6 |
| 5 3 2 | 1.6920 | 54.16 | 4 | 174.5 | 12.1 | 29.4 | 17.0 |
| 4 4 1 | 1.6898 | 54.24 | 4 | 201.5 | 16.1 | 37.1 | 27.1 |
| 4 4 −2 | 1.6811 | 54.54 | 4 | 254.5 | 25.3 | 43.1 | 36.2 |
| 3 3 3 | 1.6740 | 54.79 | 4 | 134.3 | 7.0 | 22.0 | 9.4 |
| 9 1 −2 | 1.6645 | 55.13 | 4 | 99.2 | 3.8 | 16.7 | 5.3 |
| 7 3 −2 | 1.6582 | 55.36 | 4 | 157.3 | 9.3 | 25.8 | 12.7 |
| 6 0 3 | 1.6552 | 55.47 | 2 | 211.6 | 8.4 | 46.3 | 20.4 |
| 2 2 4 | 1.6547 | 55.49 | 4 | 91.7 | 3.2 | 24.3 | 11.2 |
| 8 2 1 | 1.6157 | 56.95 | 4 | 121.4 | 5.2 | 30.0 | 16.4 |
| 4 0 4 | 1.6145 | 56.99 | 2 | 141.5 | 3.5 | 27.8 | 7.0 |
| 6 2 −4 | 1.6129 | 57.05 | 4 | 46.6 | 0.8 | 16.5 | 4.9 |
| 2 4 −3 | 1.6020 | 57.48 | 4 | 82.0 | 2.3 | 22.4 | 9.0 |
| 3 3 −4 | 1.5989 | 57.60 | 4 | 133.9 | 6.2 | 25.0 | 11.2 |
| 8 2 −3 | 1.5958 | 57.73 | 4 | 124.4 | 5.3 | 26.5 | 12.5 |
| 4 0 −5 | 1.5921 | 57.87 | 2 | 190.3 | 6.2 | 41.7 | 15.4 |
| 0 4 3 | 1.5918 | 57.88 | 4 | 193.8 | 12.8 | 29.6 | 15.5 |
| 6 4 −1 | 1.5828 | 58.24 | 4 | 82.1 | 2.3 | 19.1 | 6.4 |
| 0 0 5 | 1.5817 | 58.29 | 2 | 112.1 | 2.1 | 20.3 | 3.6 |
| 6 4 0 | 1.5707 | 58.74 | 4 | 147.7 | 7.2 | 23.5 | 9.6 |
| 9 1 −3 | 1.5663 | 58.92 | 4 | 129.7 | 5.5 | 20.4 | 7.2 |
| 7 3 −3 | 1.5472 | 59.72 | 4 | 103.5 | 3.4 | 17.0 | 4.9 |
| 10 0 −2 | 1.5440 | 59.85 | 2 | 158.5 | 4.0 | 35.8 | 10.8 |
| 10 0 0 | 1.5260 | 60.63 | 2 | 137.6 | 2.9 | 27.5 | 6.3 |
| 5 3 −4 | 1.5245 | 60.70 | 4 | 73.9 | 1.7 | 14.2 | 3.3 |
| 5 1 −5 | 1.5244 | 60.70 | 4 | 93.4 | 2.7 | 15.7 | 4.1 |
| 6 0 −5 | 1.5017 | 61.72 | 2 | 114.1 | 1.9 | 21.2 | 3.6 |
| 8 2 2 | 1.4735 | 63.04 | 4 | 87.4 | 2.2 | 18.8 | 5.5 |
| 0 2 5 | 1.4706 | 63.17 | 4 | 138.2 | 5.4 | 30.0 | 14.0 |
| 7 3 2 | 1.4631 | 63.54 | 4 | 137.8 | 5.3 | 23.2 | 8.3 |
| 1 5 2 | 1.4627 | 63.56 | 4 | 67.1 | 1.2 | 15.2 | 3.5 |
| 9 3 −1 | 1.4562 | 63.87 | 4 | 157.6 | 6.8 | 28.5 | 12.4 |
| 3 3 4 | 1.4436 | 64.50 | 4 | 143.7 | 5.5 | 24.0 | 8.7 |
| 6 4 −3 | 1.4393 | 64.71 | 4 | 84.2 | 1.9 | 23.9 | 8.6 |
| 9 3 −2 | 1.4340 | 64.98 | 4 | 92.2 | 2.2 | 18.9 | 5.4 |
| 9 3 0 | 1.4302 | 65.18 | 4 | 124.8 | 4.1 | 22.4 | 7.5 |
| 10 2 0 | 1.4255 | 65.42 | 4 | 62.6 | 1.0 | 15.3 | 3.5 |
| 5 5 0 | 1.4154 | 65.94 | 4 | 85.9 | 1.9 | 17.9 | 4.7 |
| 7 3 −4 | 1.4089 | 66.29 | 4 | 165.3 | 6.9 | 25.2 | 9.2 |
| 0 4 4 | 1.4050 | 66.49 | 4 | 164.1 | 6.8 | 30.6 | 13.6 |
| 4 4 3 | 1.4035 | 66.58 | 4 | 166.5 | 6.9 | 30.0 | 13.0 |
| 8 4 −1 | 1.3976 | 66.90 | 4 | 59.9 | 0.9 | 19.6 | 5.5 |
| 6 4 2 | 1.3953 | 67.02 | 4 | 120.5 | 3.6 | 25.4 | 9.2 |
| 4 4 −4 | 1.3919 | 67.20 | 4 | 187.7 | 8.7 | 33.4 | 15.9 |
| 3 3 −5 | 1.3815 | 67.78 | 4 | 130.4 | 4.1 | 23.4 | 7.7 |
| 8 4 0 | 1.3794 | 67.90 | 4 | 177.2 | 7.6 | 33.5 | 15.8 |
| 1 3 −5 | 1.3781 | 67.97 | 4 | 137.7 | 4.5 | 23.0 | 7.5 |
| 8 4 −2 | 1.3731 | 68.25 | 4 | 166.2 | 6.6 | 30.9 | 13.3 |
| 11 1 0 | 1.3668 | 68.61 | 4 | 97.2 | 2.2 | 15.9 | 3.5 |
| 9 3 1 | 1.3632 | 68.81 | 4 | 137.5 | 4.4 | 20.4 | 5.7 |

## Limits

As a test, six supercells were drawn from the harmonic phonons' own distribution of displacements, with zero-point motion. This is the rms force that the harmonic constants miss in them, as a share of the whole, at the first of 100, 300 and 600 K where it passes 40%. The test's supercell is smaller than the phonons', and has harmonic constants of its own. A large share need not shift an element's mean frequency much.

| T (K) | All atoms of S3 | F | S | Cs | Re |
| --- | --- | --- | --- | --- | --- |
| 300 | 27% | 45% | 27% | 39% | 20% |
| 600 | 41% | 67% | 39% | 57% | 25% |

Texture, absorption, anomalous scattering and diffuse scattering are left out. In S3 41% of the rms force at 600 K isn't harmonic, so its values at that temperature and above are rough. For F in S3 45% of the rms force isn't harmonic at 300 K, so that element's motion is rough from there. No separate long-range electric term is added to the phonons, so the splitting of longitudinal from transverse optical modes is missing at Γ and rough near it.
